# The electronic properties of each polymorph of Dy3V3Pb2F32

The nominal charges in Dy3V3Pb2F32 are Dy +3, V +5, Pb +4 and F -1. A search with a learned interatomic potential found its low states, of which a few were chosen to stand for the rest. The states were relaxed in DFT (VASP 6.6.1, r²SCAN+rVV10, PAW, a cutoff of 600 eV, no spin-orbit coupling and no U), keeping their symmetry. They were picked by the potential's energies, as the lowest states of the close polymorphs and of some unlike ones, with samples of the orderings, so some low states are left out. The relaxations used a coarser k-mesh than the final energies and bands. The 4f electrons of Dy were held in the core. A structure is given by its space group, its conventional cell in Å and degrees, and one atom of each site, with its Wyckoff position and fractional coordinates. Wave vectors and meshes refer to the primitive cell that was calculated, which isn't always the one printed. An atom's neighbours are those within 1.2 times the distance of its nearest, with each distance scaled by the two atoms' covalent radii, and any within the sum of those radii.

The states, with their space group (at a looser tolerance than in the listed structures), their energy in meV per atom above the lowest in DFT and in the learned potential, their volume in Å³/atom, and their r²SCAN+rVV10 gap in eV:
S1 (an ordered state), P1: 0.0, 0.0, 13.13, 3.02
F2-1 (one ordering of polymorph S1), P1: 0.0, +0.5, 13.11, 3.02
S12 (an ordered state), P1: +0.4, +4.5, 12.89, 2.58
F1-1 (one ordering of polymorph F1), P1: +0.8, +0.3, 13.19, 2.86
S10 (an ordered state), P1: +2.8, +3.8, 13.11, 2.91
F3-1 (one ordering of polymorph F3), P1: +3.1, +3.3, 13.10, 3.08
F1-2 (an ordering of polymorph F1), P1: +6.0, +5.0, 13.23, 2.86
S11 (an ordered state), P1: +7.7, +4.4, 13.32, 2.48
S13 (an ordered state), P1: +8.4, +4.5, 13.55, 3.03
F2-2 (an ordering of polymorph S1), P1: +8.8, +9.2, 13.15, 2.47
S8 (an ordered state), P1: +11.6, +3.6, 14.26, 2.46
S36 (an ordered state), P1: +11.8, +6.0, 13.84, 3.04
S23 (an ordered state), P1: +12.6, +5.2, 13.94, 2.96
S22 (an ordered state of polymorph S8), P1: +13.1, +5.2, 14.23, 2.46
S25 (an ordered state), P1: +13.4, +5.2, 14.42, 2.39
S28 (an ordered state), P1: +14.1, +5.3, 14.49, 2.50
S68 (an ordered state), P1: +14.2, +7.9, 13.60, 2.41
F3-2 (an ordering of polymorph F3), P1: +14.2, +16.9, 13.05, 2.50
S45 (an ordered state of polymorph S28), P1: +14.6, +6.7, 14.32, 2.34
S41 (an ordered state), P1: +14.8, +6.5, 14.46, 2.44
S67 (an ordered state), P1: +15.6, +7.8, 13.65, 2.25
S210 (an ordered state), P1: +16.8, +12.1, 14.61, 2.88
S79 (an ordered state), P1: +17.7, +8.2, 14.14, 1.79
S151 (an ordered state), P1: +18.7, +10.5, 14.86, 2.70
S687 (an ordered state), P1: +21.7, +21.4, 13.81, 3.11
S371 (an ordered state), P1: +21.7, +16.1, 14.52, 2.78
S419 (an ordered state), P1: +25.6, +17.1, 15.01, 2.47
F1-SQS (a special quasirandom structure of polymorph F1), P1: +30.7, +28.1, 13.07, 1.55

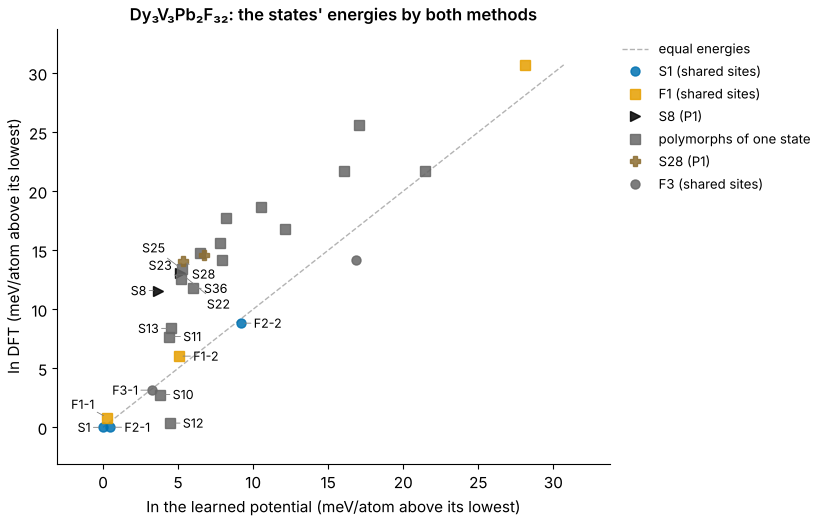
The static energies of the 28 states relaxed in r²SCAN+rVV10 against the learned potential's, by polymorph. Both put S1 lowest. After a common shift the two differ by 4.0 meV/atom, as a root mean square.

## Each polymorph's properties

Each polymorph has its own properties, averaged over its own orderings and no others. An ordering's share is the potential's, for all the orderings that it stands for, times the Boltzmann factor of what DFT changes in the energy of its cell. Where one ordering's DFT energy is rough, its polymorph keeps the potential's shares, and DFT moves no weight. An error of 1 meV per atom in a large cell is several kT, so DFT's shares can fall on one ordering by chance, and the average under the potential's own shares follows in brackets. The spread is that over the orderings. The polymorphs' properties are for static structures, with no thermal expansion and no shift of the gap by vibrations.

Polymorph S1, from its one ordering with a weight in DFT, S1:
volume: 13.13 Å³/atom
r²SCAN+rVV10 gap: 3.022 eV
r²SCAN+rVV10 direct gap: 3.023 eV
mean inverse hole mass: 0.07 per electron mass
mean inverse electron mass: 0.06 per electron mass

Polymorph S12, which is taken as one ordered structure:
volume: 12.89 Å³/atom
r²SCAN+rVV10 gap: 2.582 eV
r²SCAN+rVV10 direct gap: 2.582 eV
mean inverse hole mass: 0.06 per electron mass
mean inverse electron mass: 0.04 per electron mass

Polymorph F1 at 100 K: F1-1 100%. That is 1.0 effective orderings, and the weights are the potential's.
volume: 13.19 Å³/atom
r²SCAN+rVV10 gap: 2.860 eV
r²SCAN+rVV10 direct gap: 2.869 eV
mean inverse hole mass: 0.12 per electron mass
mean inverse electron mass: 0.06 per electron mass

Polymorph F1 at 200 K: F1-1 100%. That is 1.0 effective orderings, and the weights are the potential's.
volume: 13.19 Å³/atom, spread 0.00 (13.19)
r²SCAN+rVV10 gap: 2.860 eV
r²SCAN+rVV10 direct gap: 2.869 eV
mean inverse hole mass: 0.12 per electron mass, spread 0.00 (0.12)
mean inverse electron mass: 0.06 per electron mass

Polymorph F1 at 300 K: F1-1 100%. That is 1.0 effective orderings, and DFT moved under 0.05% of the weight.
volume: 13.19 Å³/atom, spread 0.00 (13.19)
r²SCAN+rVV10 gap: 2.860 eV, spread 0.000 (2.860)
r²SCAN+rVV10 direct gap: 2.869 eV, spread 0.000 (2.869)
mean inverse hole mass: 0.12 per electron mass, spread 0.00 (0.12)
mean inverse electron mass: 0.06 per electron mass, spread 0.00 (0.06)

Polymorph F1 at 450 K: F1-1 100%. That is 1.0 effective orderings, and DFT moved 0.3% of the weight.
volume: 13.19 Å³/atom, spread 0.00 (13.19)
r²SCAN+rVV10 gap: 2.860 eV, spread 0.000 (2.860)
r²SCAN+rVV10 direct gap: 2.869 eV, spread 0.000 (2.869)
mean inverse hole mass: 0.12 per electron mass, spread 0.01 (0.12)
mean inverse electron mass: 0.06 per electron mass, spread 0.00 (0.06)

Polymorph F1 at 600 K: F1-1 98%, F1-2 2.0%. That is 1.0 effective orderings, and DFT moved 0.7% of the weight.
volume: 13.19 Å³/atom, spread 0.01 (13.19)
r²SCAN+rVV10 gap: 2.860 eV, spread 0.001 (2.860)
r²SCAN+rVV10 direct gap: 2.869 eV, spread 0.001 (2.869)
mean inverse hole mass: 0.12 per electron mass, spread 0.01 (0.12)
mean inverse electron mass: 0.06 per electron mass, spread 0.00 (0.06)

Polymorph F1 at 750 K: F1-1 95%, F1-2 4.6%. That is 1.1 effective orderings, and DFT moved 1.3% of the weight.
volume: 13.19 Å³/atom, spread 0.01 (13.19)
r²SCAN+rVV10 gap: 2.860 eV, spread 0.001 (2.860)
r²SCAN+rVV10 direct gap: 2.869 eV, spread 0.001 (2.869)
mean inverse hole mass: 0.12 per electron mass, spread 0.02 (0.12)
mean inverse electron mass: 0.06 per electron mass, spread 0.00 (0.06)

Polymorph F1 at 900 K: F1-1 92%, F1-2 8.2%. That is 1.2 effective orderings, and DFT moved 1.8% of the weight.
volume: 13.19 Å³/atom, spread 0.01 (13.19)
r²SCAN+rVV10 gap: 2.861 eV, spread 0.001 (2.861)
r²SCAN+rVV10 direct gap: 2.869 eV, spread 0.001 (2.869)
mean inverse hole mass: 0.12 per electron mass, spread 0.02 (0.12)
mean inverse electron mass: 0.06 per electron mass, spread 0.00 (0.06)

Polymorph F1 at 1050 K: F1-1 88%, F1-2 12%. That is 1.3 effective orderings, and DFT moved 2.1% of the weight.
volume: 13.19 Å³/atom, spread 0.01 (13.19)
r²SCAN+rVV10 gap: 2.861 eV, spread 0.001 (2.861)
r²SCAN+rVV10 direct gap: 2.869 eV, spread 0.001 (2.869)
mean inverse hole mass: 0.12 per electron mass, spread 0.03 (0.13)
mean inverse electron mass: 0.06 per electron mass, spread 0.00 (0.06)

Polymorph F1 at 1200 K: F1-1 84%, F1-2 16%. That is 1.4 effective orderings, and DFT moved 2.3% of the weight.
volume: 13.19 Å³/atom, spread 0.01 (13.20)
r²SCAN+rVV10 gap: 2.861 eV, spread 0.001 (2.861)
r²SCAN+rVV10 direct gap: 2.869 eV, spread 0.002 (2.868)
mean inverse hole mass: 0.13 per electron mass, spread 0.03 (0.13)
mean inverse electron mass: 0.06 per electron mass, spread 0.00 (0.06)

Polymorph F1 at 1500 K: F1-1 75%, F1-2 25%. That is 1.6 effective orderings, and DFT moved 2.5% of the weight.
volume: 13.20 Å³/atom, spread 0.02 (13.20)
r²SCAN+rVV10 gap: 2.861 eV, spread 0.001 (2.861)
r²SCAN+rVV10 direct gap: 2.868 eV, spread 0.002 (2.868)
mean inverse hole mass: 0.13 per electron mass, spread 0.03 (0.14)
mean inverse electron mass: 0.06 per electron mass, spread 0.00 (0.06)

Polymorph F1 at 1800 K: F1-1 68%, F1-2 32%. That is 1.8 effective orderings, and DFT moved 2.4% of the weight.
volume: 13.20 Å³/atom, spread 0.02 (13.20)
r²SCAN+rVV10 gap: 2.861 eV, spread 0.002 (2.861)
r²SCAN+rVV10 direct gap: 2.868 eV, spread 0.002 (2.868)
mean inverse hole mass: 0.14 per electron mass, spread 0.04 (0.14)
mean inverse electron mass: 0.06 per electron mass, spread 0.00 (0.06)

Polymorph S10, which is taken as one ordered structure:
volume: 13.11 Å³/atom
r²SCAN+rVV10 gap: 2.914 eV
r²SCAN+rVV10 direct gap: 2.914 eV
mean inverse hole mass: 0.12 per electron mass
mean inverse electron mass: 0.02 per electron mass

Polymorph F3 at 100 K: F3-1 100%. That is 1.0 effective orderings, and the weights are the potential's.
volume: 13.10 Å³/atom
r²SCAN+rVV10 gap: 3.082 eV
r²SCAN+rVV10 direct gap: 3.086 eV
mean inverse hole mass: 0.04 per electron mass
mean inverse electron mass: 0.04 per electron mass

Polymorph F3 at 200 K: F3-1 100%. That is 1.0 effective orderings, and the weights are the potential's.
volume: 13.10 Å³/atom
r²SCAN+rVV10 gap: 3.082 eV
r²SCAN+rVV10 direct gap: 3.086 eV
mean inverse hole mass: 0.04 per electron mass
mean inverse electron mass: 0.04 per electron mass

Polymorph F3 at 300 K: F3-1 100%. That is 1.0 effective orderings, and the weights are the potential's.
volume: 13.10 Å³/atom
r²SCAN+rVV10 gap: 3.082 eV, spread 0.000 (3.082)
r²SCAN+rVV10 direct gap: 3.086 eV, spread 0.000 (3.086)
mean inverse hole mass: 0.04 per electron mass
mean inverse electron mass: 0.04 per electron mass

Polymorph F3 at 450 K: F3-1 100%. That is 1.0 effective orderings, and the weights are the potential's.
volume: 13.10 Å³/atom, spread 0.00 (13.10)
r²SCAN+rVV10 gap: 3.082 eV, spread 0.002 (3.082)
r²SCAN+rVV10 direct gap: 3.086 eV, spread 0.002 (3.086)
mean inverse hole mass: 0.04 per electron mass, spread 0.00 (0.04)
mean inverse electron mass: 0.04 per electron mass, spread 0.00 (0.04)

Polymorph F3 at 600 K: F3-1 100%. That is 1.0 effective orderings, and DFT moved under 0.05% of the weight.
volume: 13.10 Å³/atom, spread 0.00 (13.10)
r²SCAN+rVV10 gap: 3.082 eV, spread 0.010 (3.082)
r²SCAN+rVV10 direct gap: 3.086 eV, spread 0.010 (3.086)
mean inverse hole mass: 0.04 per electron mass, spread 0.00 (0.04)
mean inverse electron mass: 0.04 per electron mass, spread 0.00 (0.04)

Polymorph F3 at 750 K: F3-1 100%. That is 1.0 effective orderings, and DFT moved 0.1% of the weight.
volume: 13.10 Å³/atom, spread 0.00 (13.10)
r²SCAN+rVV10 gap: 3.081 eV, spread 0.025 (3.082)
r²SCAN+rVV10 direct gap: 3.085 eV, spread 0.025 (3.086)
mean inverse hole mass: 0.04 per electron mass, spread 0.01 (0.04)
mean inverse electron mass: 0.05 per electron mass, spread 0.00 (0.04)

Polymorph F3 at 900 K: F3-1 99%. That is 1.0 effective orderings, and DFT moved 0.4% of the weight.
volume: 13.10 Å³/atom, spread 0.00 (13.10)
r²SCAN+rVV10 gap: 3.078 eV, spread 0.045 (3.081)
r²SCAN+rVV10 direct gap: 3.082 eV, spread 0.046 (3.085)
mean inverse hole mass: 0.04 per electron mass, spread 0.02 (0.04)
mean inverse electron mass: 0.05 per electron mass, spread 0.01 (0.05)

Polymorph F3 at 1050 K: F3-1 99%, F3-2 1.5%. That is 1.0 effective orderings, and DFT moved 1.0% of the weight.
volume: 13.10 Å³/atom, spread 0.01 (13.10)
r²SCAN+rVV10 gap: 3.074 eV, spread 0.070 (3.079)
r²SCAN+rVV10 direct gap: 3.077 eV, spread 0.070 (3.083)
mean inverse hole mass: 0.04 per electron mass, spread 0.02 (0.04)
mean inverse electron mass: 0.05 per electron mass, spread 0.01 (0.05)

Polymorph F3 at 1200 K: F3-1 97%, F3-2 2.8%. That is 1.1 effective orderings, and DFT moved 1.8% of the weight.
volume: 13.10 Å³/atom, spread 0.01 (13.10)
r²SCAN+rVV10 gap: 3.065 eV, spread 0.097 (3.076)
r²SCAN+rVV10 direct gap: 3.069 eV, spread 0.097 (3.080)
mean inverse hole mass: 0.05 per electron mass, spread 0.03 (0.04)
mean inverse electron mass: 0.05 per electron mass, spread 0.01 (0.05)

Polymorph F3 at 1500 K: F3-1 93%, F3-2 7.1%. That is 1.1 effective orderings, and DFT moved 3.8% of the weight.
volume: 13.09 Å³/atom, spread 0.01 (13.10)
r²SCAN+rVV10 gap: 3.040 eV, spread 0.150 (3.062)
r²SCAN+rVV10 direct gap: 3.044 eV, spread 0.151 (3.066)
mean inverse hole mass: 0.05 per electron mass, spread 0.05 (0.05)
mean inverse electron mass: 0.05 per electron mass, spread 0.02 (0.05)

Polymorph F3 at 1800 K: F3-1 87%, F3-2 13%. That is 1.3 effective orderings, and DFT moved 5.9% of the weight.
volume: 13.09 Å³/atom, spread 0.02 (13.09)
r²SCAN+rVV10 gap: 3.006 eV, spread 0.196 (3.041)
r²SCAN+rVV10 direct gap: 3.010 eV, spread 0.197 (3.044)
mean inverse hole mass: 0.07 per electron mass, spread 0.07 (0.05)
mean inverse electron mass: 0.05 per electron mass, spread 0.02 (0.05)

Polymorph S11, which is taken as one ordered structure:
volume: 13.32 Å³/atom
r²SCAN+rVV10 gap: 2.484 eV
r²SCAN+rVV10 direct gap: 2.484 eV
mean inverse hole mass: 0.10 per electron mass
mean inverse electron mass: 0.10 per electron mass

Polymorph S13, which is taken as one ordered structure:
volume: 13.55 Å³/atom
r²SCAN+rVV10 gap: 3.032 eV
r²SCAN+rVV10 direct gap: 3.033 eV
mean inverse hole mass: 0.13 per electron mass
mean inverse electron mass: 0.05 per electron mass

Polymorph S8 at 100 K, from its state S8 alone, its lowest in free energy:
volume: 14.26 Å³/atom
r²SCAN+rVV10 gap: 2.459 eV
r²SCAN+rVV10 direct gap: 2.492 eV
mean inverse hole mass: 0.03 per electron mass
mean inverse electron mass: 0.08 per electron mass

Polymorph S8 at 200 K, from its state S8 alone, its lowest in free energy:
volume: 14.26 Å³/atom
r²SCAN+rVV10 gap: 2.459 eV
r²SCAN+rVV10 direct gap: 2.492 eV
mean inverse hole mass: 0.03 per electron mass
mean inverse electron mass: 0.08 per electron mass

Polymorph S8 at 300 K, from its state S8 alone, its lowest in free energy:
volume: 14.26 Å³/atom
r²SCAN+rVV10 gap: 2.459 eV
r²SCAN+rVV10 direct gap: 2.492 eV
mean inverse hole mass: 0.03 per electron mass
mean inverse electron mass: 0.08 per electron mass

Polymorph S8 at 450 K, from its state S8 alone, its lowest in free energy:
volume: 14.26 Å³/atom
r²SCAN+rVV10 gap: 2.459 eV
r²SCAN+rVV10 direct gap: 2.492 eV
mean inverse hole mass: 0.03 per electron mass
mean inverse electron mass: 0.08 per electron mass

Polymorph S8 at 600 K, from its state S22 alone, its lowest in free energy:
volume: 14.23 Å³/atom
r²SCAN+rVV10 gap: 2.462 eV
r²SCAN+rVV10 direct gap: 2.463 eV
mean inverse hole mass: 0.20 per electron mass
mean inverse electron mass: 0.07 per electron mass

Polymorph S8 at 750 K, from its state S22 alone, its lowest in free energy:
volume: 14.23 Å³/atom
r²SCAN+rVV10 gap: 2.462 eV
r²SCAN+rVV10 direct gap: 2.463 eV
mean inverse hole mass: 0.20 per electron mass
mean inverse electron mass: 0.07 per electron mass

Polymorph S8 at 900 K, from its state S22 alone, its lowest in free energy:
volume: 14.23 Å³/atom
r²SCAN+rVV10 gap: 2.462 eV
r²SCAN+rVV10 direct gap: 2.463 eV
mean inverse hole mass: 0.20 per electron mass
mean inverse electron mass: 0.07 per electron mass

Polymorph S8 at 1050 K, from its state S22 alone, its lowest in free energy:
volume: 14.23 Å³/atom
r²SCAN+rVV10 gap: 2.462 eV
r²SCAN+rVV10 direct gap: 2.463 eV
mean inverse hole mass: 0.20 per electron mass
mean inverse electron mass: 0.07 per electron mass

Polymorph S8 at 1200 K, from its state S22 alone, its lowest in free energy:
volume: 14.23 Å³/atom
r²SCAN+rVV10 gap: 2.462 eV
r²SCAN+rVV10 direct gap: 2.463 eV
mean inverse hole mass: 0.20 per electron mass
mean inverse electron mass: 0.07 per electron mass

Polymorph S8 at 1500 K, from its state S22 alone, its lowest in free energy:
volume: 14.23 Å³/atom
r²SCAN+rVV10 gap: 2.462 eV
r²SCAN+rVV10 direct gap: 2.463 eV
mean inverse hole mass: 0.20 per electron mass
mean inverse electron mass: 0.07 per electron mass

Polymorph S8 at 1800 K, from its state S22 alone, its lowest in free energy:
volume: 14.23 Å³/atom
r²SCAN+rVV10 gap: 2.462 eV
r²SCAN+rVV10 direct gap: 2.463 eV
mean inverse hole mass: 0.20 per electron mass
mean inverse electron mass: 0.07 per electron mass

Polymorph S36, which is taken as one ordered structure:
volume: 13.84 Å³/atom
r²SCAN+rVV10 gap: 3.043 eV
r²SCAN+rVV10 direct gap: 3.043 eV
mean inverse hole mass: 0.14 per electron mass
mean inverse electron mass: 0.04 per electron mass

Polymorph S23, which is taken as one ordered structure:
volume: 13.94 Å³/atom
r²SCAN+rVV10 gap: 2.957 eV
r²SCAN+rVV10 direct gap: 2.957 eV
mean inverse hole mass: 0.11 per electron mass
mean inverse electron mass: 0.06 per electron mass

Polymorph S25, which is taken as one ordered structure:
volume: 14.42 Å³/atom
r²SCAN+rVV10 gap: 2.392 eV
r²SCAN+rVV10 direct gap: 2.411 eV
mean inverse hole mass: 0.01 per electron mass
mean inverse electron mass: 0.08 per electron mass

Polymorph S28 at 100 K, from its state S28 alone, its lowest in free energy:
volume: 14.49 Å³/atom
r²SCAN+rVV10 gap: 2.499 eV
r²SCAN+rVV10 direct gap: 2.519 eV
mean inverse hole mass: 0.03 per electron mass
mean inverse electron mass: 0.07 per electron mass

Polymorph S28 at 200 K, from its state S28 alone, its lowest in free energy:
volume: 14.49 Å³/atom
r²SCAN+rVV10 gap: 2.499 eV
r²SCAN+rVV10 direct gap: 2.519 eV
mean inverse hole mass: 0.03 per electron mass
mean inverse electron mass: 0.07 per electron mass

Polymorph S28 at 300 K, from its state S45 alone, its lowest in free energy:
volume: 14.32 Å³/atom
r²SCAN+rVV10 gap: 2.338 eV
r²SCAN+rVV10 direct gap: 2.340 eV
mean inverse hole mass: 0.22 per electron mass
mean inverse electron mass: 0.07 per electron mass

Polymorph S28 at 450 K, from its state S45 alone, its lowest in free energy:
volume: 14.32 Å³/atom
r²SCAN+rVV10 gap: 2.338 eV
r²SCAN+rVV10 direct gap: 2.340 eV
mean inverse hole mass: 0.22 per electron mass
mean inverse electron mass: 0.07 per electron mass

Polymorph S28 at 600 K, from its state S45 alone, its lowest in free energy:
volume: 14.32 Å³/atom
r²SCAN+rVV10 gap: 2.338 eV
r²SCAN+rVV10 direct gap: 2.340 eV
mean inverse hole mass: 0.22 per electron mass
mean inverse electron mass: 0.07 per electron mass

Polymorph S28 at 750 K, from its state S45 alone, its lowest in free energy:
volume: 14.32 Å³/atom
r²SCAN+rVV10 gap: 2.338 eV
r²SCAN+rVV10 direct gap: 2.340 eV
mean inverse hole mass: 0.22 per electron mass
mean inverse electron mass: 0.07 per electron mass

Polymorph S28 at 900 K, from its state S45 alone, its lowest in free energy:
volume: 14.32 Å³/atom
r²SCAN+rVV10 gap: 2.338 eV
r²SCAN+rVV10 direct gap: 2.340 eV
mean inverse hole mass: 0.22 per electron mass
mean inverse electron mass: 0.07 per electron mass

Polymorph S28 at 1050 K, from its state S45 alone, its lowest in free energy:
volume: 14.32 Å³/atom
r²SCAN+rVV10 gap: 2.338 eV
r²SCAN+rVV10 direct gap: 2.340 eV
mean inverse hole mass: 0.22 per electron mass
mean inverse electron mass: 0.07 per electron mass

Polymorph S28 at 1200 K, from its state S45 alone, its lowest in free energy:
volume: 14.32 Å³/atom
r²SCAN+rVV10 gap: 2.338 eV
r²SCAN+rVV10 direct gap: 2.340 eV
mean inverse hole mass: 0.22 per electron mass
mean inverse electron mass: 0.07 per electron mass

Polymorph S28 at 1500 K, from its state S45 alone, its lowest in free energy:
volume: 14.32 Å³/atom
r²SCAN+rVV10 gap: 2.338 eV
r²SCAN+rVV10 direct gap: 2.340 eV
mean inverse hole mass: 0.22 per electron mass
mean inverse electron mass: 0.07 per electron mass

Polymorph S28 at 1800 K, from its state S45 alone, its lowest in free energy:
volume: 14.32 Å³/atom
r²SCAN+rVV10 gap: 2.338 eV
r²SCAN+rVV10 direct gap: 2.340 eV
mean inverse hole mass: 0.22 per electron mass
mean inverse electron mass: 0.07 per electron mass

Polymorph S68, which is taken as one ordered structure:
volume: 13.60 Å³/atom
r²SCAN+rVV10 gap: 2.413 eV
r²SCAN+rVV10 direct gap: 2.419 eV
mean inverse hole mass: 0.01 per electron mass
mean inverse electron mass: 0.06 per electron mass

Polymorph S41, which is taken as one ordered structure:
volume: 14.46 Å³/atom
r²SCAN+rVV10 gap: 2.442 eV
r²SCAN+rVV10 direct gap: 2.446 eV
mean inverse hole mass: 0.20 per electron mass
mean inverse electron mass: 0.07 per electron mass

Polymorph S67, which is taken as one ordered structure:
volume: 13.65 Å³/atom
r²SCAN+rVV10 gap: 2.252 eV
r²SCAN+rVV10 direct gap: 2.270 eV
mean inverse hole mass: 0.03 per electron mass
mean inverse electron mass: 0.07 per electron mass

Polymorph S210, which is taken as one ordered structure:
volume: 14.61 Å³/atom
r²SCAN+rVV10 gap: 2.875 eV
r²SCAN+rVV10 direct gap: 2.876 eV
mean inverse hole mass: 0.09 per electron mass
mean inverse electron mass: 0.02 per electron mass

Polymorph S79, which is taken as one ordered structure:
volume: 14.14 Å³/atom
r²SCAN+rVV10 gap: 1.786 eV
r²SCAN+rVV10 direct gap: 1.856 eV
mean inverse hole mass: 0.03 per electron mass
mean inverse electron mass: 0.09 per electron mass

Polymorph S151, which is taken as one ordered structure:
volume: 14.86 Å³/atom
r²SCAN+rVV10 gap: 2.702 eV
r²SCAN+rVV10 direct gap: 2.702 eV
mean inverse hole mass: 0.10 per electron mass
mean inverse electron mass: 0.06 per electron mass

Polymorph S687, which is taken as one ordered structure:
volume: 13.81 Å³/atom
r²SCAN+rVV10 gap: 3.112 eV
r²SCAN+rVV10 direct gap: 3.112 eV
mean inverse hole mass: 0.07 per electron mass
mean inverse electron mass: 0.02 per electron mass

Polymorph S371, which is taken as one ordered structure:
volume: 14.52 Å³/atom
r²SCAN+rVV10 gap: 2.783 eV
r²SCAN+rVV10 direct gap: 2.783 eV
mean inverse hole mass: 0.03 per electron mass
mean inverse electron mass: 0.00 per electron mass

Polymorph S419, which is taken as one ordered structure:
volume: 15.01 Å³/atom
r²SCAN+rVV10 gap: 2.473 eV
r²SCAN+rVV10 direct gap: 2.474 eV
mean inverse hole mass: 0.06 per electron mass
mean inverse electron mass: 0.01 per electron mass

The average r²SCAN+rVV10 gap of polymorph F1 at 900 K, as each ordering's share times its value:
F1-1: 0.9185 × 2.860 = 2.6271
F1-2: 0.0815 × 2.864 = 0.2335
The sum is 2.8606 over shares of 1.0000, which gives 2.860 eV.

The average r²SCAN+rVV10 gap of polymorph F3 at 900 K, as each ordering's share times its value:
F3-1: 0.9939 × 3.082 = 3.0632
F3-2: 0.0061 × 2.500 = 0.0153
The sum is 3.0785 over shares of 1.0000, which gives 3.078 eV.

The mean density of states of polymorph S1 at 300 K, per eV and atom, every 0.2 eV from -8 eV, with each ordering's valence top or Fermi level at 0:
0.00 0.00 0.00 0.00 0.00 0.00 0.00 0.02 0.18 0.24 0.06 0.00 0.00 0.00 0.00 0.00 0.07 0.40 0.47 0.20 0.66 0.92 0.83 0.82 0.96 0.75 0.77 0.80 0.94 0.92 0.97 1.18 1.42 1.40 1.33 1.63 1.88 1.51 1.17 0.80 0.67 0.04 0.00 0.00 0.00 0.00 0.00 0.00 0.00 0.00 0.00 0.00 0.00 0.00 0.01 0.33 0.91 0.33 0.30 0.43 0.23 0.19 0.02 0.00 0.00 0.00 0.00 0.00 0.00 0.09 0.45 0.63 0.08 0.01 0.19 0.05 0.00 0.00 0.00 0.00 0.00 0.00 0.00 0.00 0.04 0.31 0.28 0.13 0.15 0.28 0.34 0.24 0.27 0.45 0.41 0.41 0.35 0.34 0.29 0.33 0.25 0.30 0.20 0.20 0.27 0.19 0.10 0.16 0.16 0.23 0.17

The mean density of states of polymorph S1 at 900 K, per eV and atom, every 0.2 eV from -8 eV, with each ordering's valence top or Fermi level at 0:
0.00 0.00 0.00 0.00 0.00 0.00 0.00 0.02 0.18 0.24 0.06 0.00 0.00 0.00 0.00 0.00 0.07 0.40 0.47 0.20 0.66 0.92 0.83 0.82 0.96 0.75 0.77 0.80 0.94 0.92 0.97 1.18 1.42 1.40 1.33 1.63 1.88 1.51 1.17 0.80 0.67 0.04 0.00 0.00 0.00 0.00 0.00 0.00 0.00 0.00 0.00 0.00 0.00 0.00 0.01 0.33 0.91 0.33 0.30 0.43 0.23 0.19 0.02 0.00 0.00 0.00 0.00 0.00 0.00 0.09 0.45 0.63 0.08 0.01 0.19 0.05 0.00 0.00 0.00 0.00 0.00 0.00 0.00 0.00 0.04 0.31 0.28 0.13 0.15 0.28 0.34 0.24 0.27 0.45 0.41 0.41 0.35 0.34 0.29 0.33 0.25 0.30 0.20 0.20 0.27 0.19 0.10 0.16 0.16 0.23 0.17

The mean density of states of polymorph F1 at 300 K, per eV and atom, every 0.2 eV from -8 eV, with each ordering's valence top or Fermi level at 0:
0.00 0.00 0.00 0.00 0.00 0.00 0.01 0.17 0.12 0.18 0.02 0.00 0.00 0.00 0.00 0.01 0.22 0.46 0.34 0.41 0.80 0.85 0.77 0.90 0.85 0.78 0.66 0.69 0.85 0.94 1.18 1.31 1.45 1.36 1.49 1.79 1.70 1.29 1.22 0.75 0.39 0.02 0.00 0.00 0.00 0.00 0.00 0.00 0.00 0.00 0.00 0.00 0.00 0.00 0.15 0.74 0.66 0.28 0.47 0.18 0.11 0.14 0.00 0.00 0.00 0.00 0.00 0.00 0.05 0.24 0.61 0.33 0.01 0.13 0.11 0.00 0.00 0.00 0.00 0.00 0.00 0.00 0.00 0.00 0.06 0.18 0.15 0.30 0.12 0.33 0.37 0.27 0.45 0.49 0.41 0.28 0.20 0.29 0.31 0.33 0.28 0.24 0.26 0.23 0.24 0.18 0.19 0.21 0.19 0.19 0.21

The mean density of states of polymorph F1 at 900 K, per eV and atom, every 0.2 eV from -8 eV, with each ordering's valence top or Fermi level at 0:
0.00 0.00 0.00 0.00 0.00 0.00 0.02 0.17 0.12 0.18 0.02 0.00 0.00 0.00 0.00 0.01 0.23 0.47 0.32 0.42 0.81 0.86 0.75 0.90 0.85 0.78 0.66 0.69 0.86 0.94 1.18 1.32 1.44 1.36 1.50 1.79 1.69 1.30 1.22 0.76 0.37 0.01 0.00 0.00 0.00 0.00 0.00 0.00 0.00 0.00 0.00 0.00 0.00 0.00 0.16 0.77 0.63 0.28 0.48 0.19 0.11 0.14 0.00 0.00 0.00 0.00 0.00 0.00 0.05 0.26 0.60 0.33 0.01 0.13 0.12 0.00 0.00 0.00 0.00 0.00 0.00 0.00 0.00 0.00 0.05 0.20 0.16 0.29 0.13 0.33 0.37 0.27 0.45 0.49 0.41 0.29 0.20 0.28 0.31 0.32 0.28 0.24 0.26 0.23 0.24 0.19 0.20 0.21 0.19 0.19 0.21

The mean density of states of polymorph F3 at 300 K, per eV and atom, every 0.2 eV from -8 eV, with each ordering's valence top or Fermi level at 0:
0.00 0.00 0.00 0.00 0.00 0.00 0.00 0.00 0.02 0.22 0.22 0.04 0.00 0.00 0.00 0.00 0.03 0.38 0.48 0.16 0.58 0.98 0.79 0.48 0.98 0.95 0.78 0.71 0.81 0.86 0.98 1.25 1.35 1.32 1.20 1.45 1.74 1.62 1.48 1.32 0.78 0.04 0.00 0.00 0.00 0.00 0.00 0.00 0.00 0.00 0.00 0.00 0.00 0.00 0.00 0.27 0.96 0.35 0.31 0.35 0.14 0.15 0.20 0.02 0.00 0.00 0.00 0.00 0.00 0.21 0.37 0.56 0.11 0.01 0.16 0.08 0.00 0.00 0.00 0.00 0.00 0.00 0.00 0.00 0.03 0.35 0.19 0.17 0.07 0.17 0.27 0.36 0.35 0.40 0.35 0.37 0.37 0.33 0.37 0.32 0.25 0.22 0.22 0.23 0.22 0.23 0.20 0.16 0.13 0.20 0.24

The mean density of states of polymorph F3 at 900 K, per eV and atom, every 0.2 eV from -8 eV, with each ordering's valence top or Fermi level at 0:
0.00 0.00 0.00 0.00 0.00 0.00 0.00 0.00 0.02 0.22 0.22 0.04 0.00 0.00 0.00 0.00 0.03 0.38 0.48 0.17 0.59 0.98 0.79 0.48 0.98 0.95 0.78 0.71 0.81 0.86 0.99 1.25 1.34 1.32 1.21 1.45 1.74 1.61 1.48 1.32 0.78 0.04 0.00 0.00 0.00 0.00 0.00 0.00 0.00 0.00 0.00 0.00 0.00 0.00 0.01 0.27 0.95 0.35 0.31 0.35 0.14 0.15 0.20 0.02 0.00 0.00 0.00 0.00 0.01 0.21 0.36 0.56 0.11 0.01 0.16 0.08 0.00 0.00 0.00 0.00 0.00 0.00 0.00 0.00 0.03 0.35 0.19 0.17 0.07 0.17 0.27 0.36 0.35 0.40 0.35 0.37 0.37 0.33 0.37 0.32 0.25 0.22 0.22 0.23 0.22 0.23 0.20 0.16 0.13 0.20 0.24

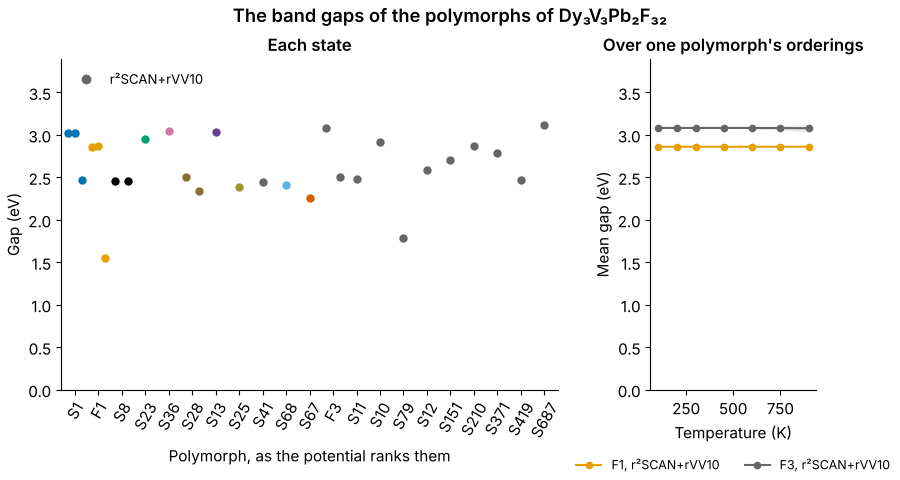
Left, the gaps of each polymorph's states that have DFT; in r²SCAN+rVV10 S1 has 2.47 to 3.02 eV. Right, each polymorph with shared sites averaged over its own static orderings alone, with their spread shaded. In r²SCAN+rVV10 F1 has 2.86 eV at 300 K and 2.86 at 900 K; F3 has 3.08 eV at 300 K and 3.08 at 900 K.

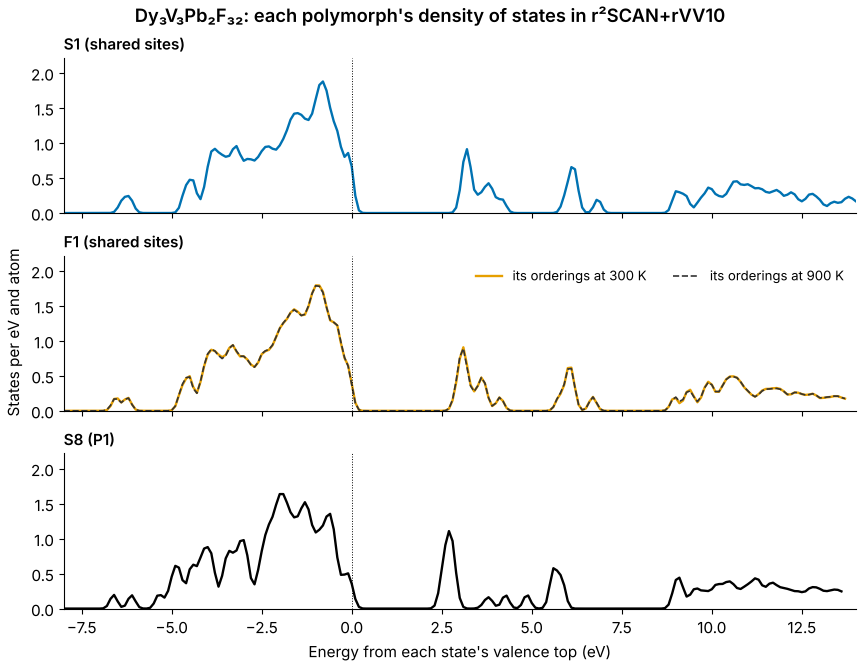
The density of states of S1, F1 and S8, the lowest 3 polymorphs in the potential at 300 K that have DFT. F1 is averaged over its own static orderings, as weighted at 300 and 900 K. Each state's valence top is put at 0, and each is smeared by 0.1 eV.
